# Inelastic neutron scattering: K2Ca2Ge3F18, polymorph F3-1

The nominal charges in K2Ca2Ge3F18 are K +1, Ca +2, Ge +4 and F -1.

The phonons here are calculated in the learned interatomic potential that was used for the structure search.

A neutron that creates a phonon loses that phonon's energy, so the scattering at each momentum transfer Q maps the spectrum. For one mode of angular frequency ω and eigenvector e, the strength is |Σ b·exp(−Q·U·Q/2)·(Q·e)/√m|²·(n + 1)·ħ/(2ω). Σ runs over the primitive cell's N atoms, b is the natural element's coherent scattering length in pymatgen's table, U the atom's mean square displacement, m its mass and n the mode's occupation. The dynamical matrix is taken at Q with the atoms' positions in its phases, so e already holds the phase factor through which the atoms interfere. S(Q, E) is the sum of the strengths in an energy bin, averaged over the directions of Q, and divided by N and by the bin's width. Modes under 0.1 THz are left out.

Polymorph F3-1's values are those of ordering F3-1 (P2_1/c, 50 atoms) alone. It stands for 100% of the weight at 300 K, which is its own and that of any other orderings that weren't calculated and are assigned to it. It is periodic, so disorder among the sites isn't included.

## Polymorph F3-1

The phonons are the learned potential's, from a supercell of 2900 atoms. In each of 40 shells of Q, 0.25 1/Å thick, 100 vectors were drawn at random. The table gives S(Q, E) in thousandths of fm² per meV and atom, averaged over ranges of Q in 1/Å. Empty rows are skipped. Below the optical modes the scattering comes from few of the vectors, and is the least sure. Warming fills the low modes, but its thermal factor also weakens every one-phonon line, so the warm spectrum can lie under the cold one at high energies.

| Energy (meV) | 20 K, Q 0 to 2 | 20 K, Q 2 to 4 | 20 K, Q 4 to 6 | 20 K, Q 6 to 8 | 20 K, Q 8 to 10 | 300 K, Q 2 to 10 |
| --- | --- | --- | --- | --- | --- | --- |
| 0.0 to 2.3 | 0.8 | 16.1 | 6.9 | 32.8 | 46.4 | 156.6 |
| 2.3 to 4.5 | 1.7 | 16.5 | 44.6 | 75.9 | 99.5 | 215.5 |
| 4.5 to 6.8 | 4.1 | 43.9 | 115.6 | 201.9 | 278.4 | 383.5 |
| 6.8 to 9.1 | 4.6 | 53.3 | 137.9 | 228.5 | 320.1 | 337.3 |
| 9.1 to 11.4 | 3.9 | 49.2 | 124.5 | 201.2 | 296.9 | 256.4 |
| 11.4 to 13.6 | 4.9 | 52.3 | 131.3 | 208.5 | 303.5 | 228.7 |
| 13.6 to 15.9 | 3.1 | 38.2 | 95.0 | 151.1 | 217.1 | 147.4 |
| 15.9 to 18.2 | 3.0 | 30.2 | 71.8 | 117.6 | 175.9 | 105.1 |
| 18.2 to 20.4 | 1.7 | 17.2 | 40.7 | 67.9 | 95.4 | 54.9 |
| 20.4 to 22.7 | 0.1 | 1.0 | 3.1 | 4.9 | 7.7 | 3.9 |
| 22.7 to 25.0 | 0.6 | 6.4 | 13.9 | 26.5 | 38.8 | 18.7 |
| 25.0 to 27.3 | 2.3 | 25.1 | 62.5 | 103.3 | 153.9 | 66.4 |
| 27.3 to 29.5 | 2.0 | 19.3 | 49.8 | 87.4 | 123.5 | 54.5 |
| 29.5 to 31.8 | 1.5 | 11.8 | 30.0 | 53.9 | 75.0 | 30.1 |
| 31.8 to 34.1 | 0.8 | 6.1 | 16.7 | 30.1 | 41.2 | 16.7 |
| 34.1 to 36.3 | 1.2 | 7.3 | 20.2 | 36.8 | 50.0 | 19.9 |
| 36.3 to 38.6 | 0.7 | 3.7 | 10.5 | 18.0 | 25.5 | 8.4 |
| 38.6 to 40.9 | 2.9 | 12.7 | 35.9 | 62.8 | 91.9 | 30.5 |
| 40.9 to 43.2 | 3.1 | 12.9 | 33.9 | 65.3 | 88.6 | 29.9 |
| 43.2 to 45.4 | 1.6 | 9.5 | 23.9 | 46.5 | 60.7 | 22.7 |
| 45.4 to 47.7 | 2.4 | 12.3 | 33.5 | 63.3 | 89.6 | 32.1 |
| 47.7 to 50.0 | 1.2 | 6.8 | 17.4 | 34.7 | 46.5 | 17.0 |
| 50.0 to 52.2 | 0.8 | 4.1 | 12.1 | 24.2 | 32.2 | 11.7 |
| 52.2 to 54.5 | 0.0 | 0.0 | 0.1 | 0.1 | 0.1 | 0.1 |
| 56.8 to 59.1 | 0.1 | 1.9 | 4.7 | 8.1 | 12.9 | 4.4 |
| 59.1 to 61.3 | 0.3 | 5.6 | 13.6 | 23.0 | 37.0 | 12.4 |
| 61.3 to 63.6 | 0.5 | 7.0 | 16.4 | 29.2 | 40.1 | 14.6 |
| 63.6 to 65.9 | 0.4 | 4.4 | 10.7 | 18.0 | 27.6 | 9.8 |
| 65.9 to 68.1 | 0.0 | 0.4 | 0.7 | 1.3 | 2.0 | 0.7 |
| 72.7 to 75.0 | 0.7 | 3.4 | 8.4 | 15.3 | 23.8 | 7.7 |
| 75.0 to 77.2 | 1.1 | 5.8 | 13.7 | 25.5 | 37.7 | 12.7 |
| 77.2 to 79.5 | 0.9 | 4.4 | 10.7 | 18.7 | 30.7 | 9.9 |
| 79.5 to 81.8 | 1.9 | 6.1 | 16.0 | 30.7 | 46.8 | 14.8 |
| 81.8 to 84.0 | 1.2 | 4.0 | 10.6 | 18.6 | 28.9 | 8.8 |
| 84.0 to 86.3 | 0.4 | 2.0 | 4.6 | 8.0 | 12.5 | 3.9 |
| 86.3 to 88.6 | 0.0 | 0.1 | 0.3 | 0.4 | 1.0 | 0.3 |

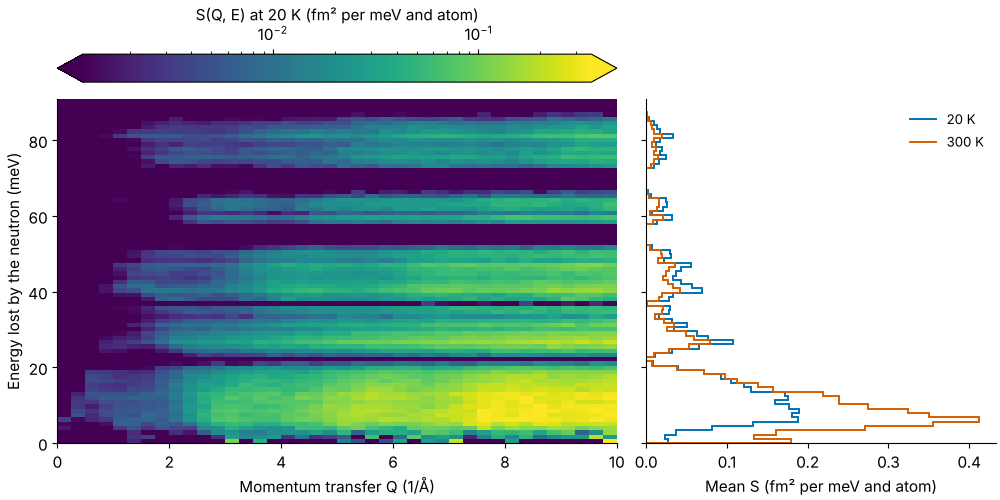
The coherent one-phonon scattering by a powder of F3-1 at 20 K (left, on a logarithmic scale), and its mean over Q from 2 to 10 1/Å at two temperatures (right). The speckle comes from sampling 100 vectors in each shell of Q.

These are the peaks of the mean spectrum at 20 K. A peak is a bin, 1.14 meV wide, that stands over three combined standard errors above the dip between it and any higher one. The search starts after the first bin that lies wholly above 0.1 THz, and at most the ten highest are listed.

| Energy (meV) | THz | S (fm² per meV and atom) | Standard error of S over ten batches of directions |
| --- | --- | --- | --- |
| 8.5 | 2.06 | 0.1891 | ±0.0040 |
| 11.9 | 2.88 | 0.1761 | ±0.0031 |
| 26.7 | 6.45 | 0.1075 | ±0.0007 |
| 31.2 | 7.55 | 0.0506 | ±0.0012 |
| 35.8 | 8.65 | 0.0294 | ±0.0005 |
| 40.3 | 9.75 | 0.0686 | ±0.0004 |
| 47.1 | 11.40 | 0.0558 | ±0.0007 |
| 49.4 | 11.95 | 0.0301 | ±0.0005 |
| 59.6 | 14.42 | 0.0324 | ±0.0007 |
| 81.2 | 19.64 | 0.0332 | ±0.0003 |

## Limits

As a test, six supercells were drawn from the harmonic phonons' own distribution of displacements, with zero-point motion. This is the rms force that the harmonic constants miss in them, as a share of the whole, at the first of 100, 300 and 600 K where it passes 40%. The test's supercell is smaller than the phonons', and has harmonic constants of its own. A large share need not shift an element's mean frequency much.

| T (K) | All atoms of F3-1 | F | K | Ca | Ge |
| --- | --- | --- | --- | --- | --- |
| 600 | 39% | 42% | 65% | 39% | 30% |

The bars cover the sampling alone. Incoherent scattering, absorption, scattering by several phonons and the modes' widths are left out, as is which Q and E an instrument can reach. For K in F3-1 65% of the rms force isn't harmonic at 600 K, so that element's motion is rough from there. No separate long-range electric term is added to the phonons, so the splitting of longitudinal from transverse optical modes is missing at Γ and rough near it.
